# The search for the structures of Y3Ga5B8O24

The nominal charges in Y3Ga5B8O24 are Y +3, Ga +3, B +3 and O -2. A search relaxed 28601 starts, in cells of up to 40 atoms, and found 3057 distinct states, numbered from the lowest. These energies come from a learned interatomic potential, not from DFT, and are for static structures at zero pressure. They are in meV per atom above the lowest state. A structure is given by its space group, its conventional cell in Å and degrees, and one atom of each site, with its Wyckoff position and fractional coordinates. Wave vectors and meshes refer to the primitive cell that was calculated, which isn't always the one printed. An atom's neighbours are those within 1.2 times the distance of its nearest, with each distance scaled by the two atoms' covalent radii, and any within the sum of those radii.

## The course of the search

Of the states, 3 lie within 5 meV/atom of the lowest, 5 within 10, 13 within 25, 153 within 50 and 1529 within 100. After the first search, 3 more lineages each began from starts of their own, and then all were merged. Before the merger the first search ended at 0.0 meV/atom, and the others at +3.8, 0.0 and +3.1. No start reached the lowest state directly: it came from changing or reordering another. Within 50 meV/atom of it, starts reached 152 states, 57 of them only once and 17 twice. By the Chao1 estimate about 89 more in that range were missed.

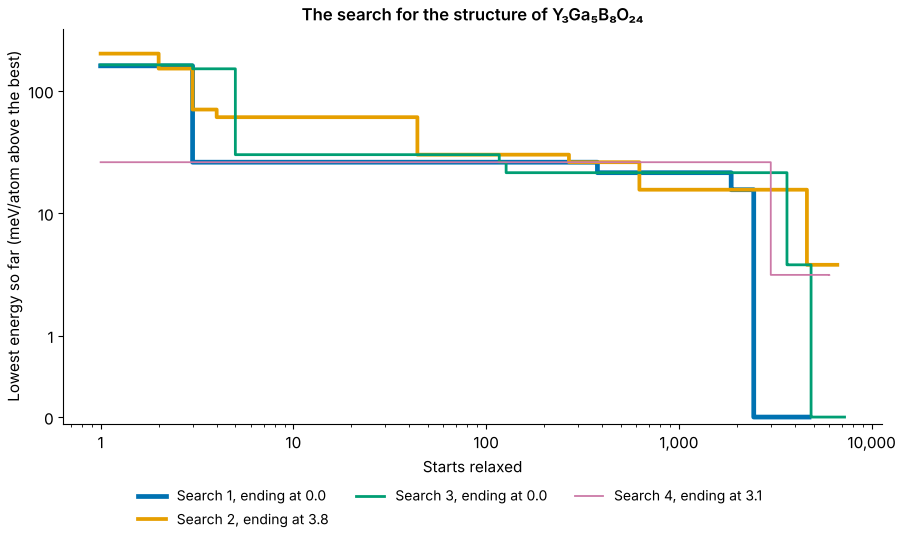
The lowest energy against the number of starts in 4 independent searches, which ended at 0.0, 3.8, 0.0 and 3.1 meV/atom above the lowest state. They were then merged, and 3,960 more starts, not shown, found nothing lower. The energy axis is linear up to 1 meV/atom and logarithmic above.

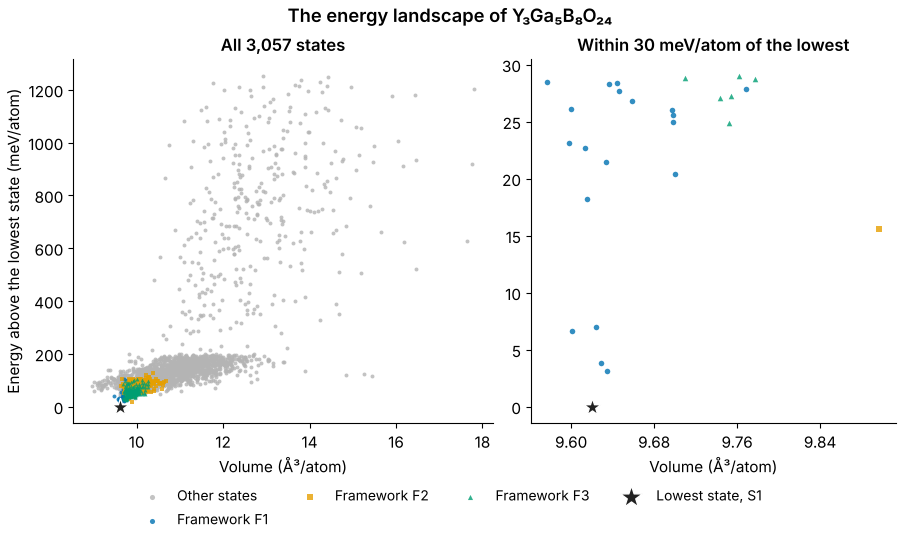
The energy and volume of the 3,057 states that the search relaxed fully, of which 27 lie within 30 meV/atom of the lowest. The lowest, S1, has space group P-1 and 9.62 Å³/atom. Only the lower starts were followed to the end, so high states are under-counted. A framework's colour marks any state that loosely matches its geometry, in a cell of any size.

## The low-lying structures

S1, with 40 atoms in the cell that was calculated:
P-1; a 4.684, b 8.143, c 10.466, α 74.6, β 89.8, γ 89.7
Y 1d 0.500 0.000 0.000
Y 1h 0.500 0.500 0.500
Y 1b 0.000 0.000 0.500
Ga 2i 0.498 0.257 0.241
Ga 2i 0.995 0.250 0.756
Ga 1c 0.000 0.500 0.000
B 2i 0.995 0.382 0.352
B 2i 0.994 0.870 0.867
B 2i 0.505 0.882 0.356
B 2i 0.504 0.383 0.876
O 2i 0.119 0.531 0.361
O 2i 0.118 0.024 0.866
O 2i 0.702 0.370 0.353
O 2i 0.703 0.865 0.863
O 2i 0.162 0.242 0.358
O 2i 0.656 0.243 0.864
O 2i 0.843 0.276 0.118
O 2i 0.324 0.257 0.640
O 2i 0.625 0.035 0.359
O 2i 0.652 0.527 0.881
O 2i 0.215 0.859 0.365
O 2i 0.208 0.372 0.884
Y has 6 O at 2.23–2.28 Å; Ga has 6 O at 1.91–2.12 Å; B has 3 O at 1.36–1.39 Å.
Volume 9.62 Å³/atom. Energy 0.0 meV/atom.
By those neighbours, no two Y share an anion; the Ga polyhedra share corners with one another and form chains; no two B share an anion. All the bonds between cations and anions together form a three-dimensional network.

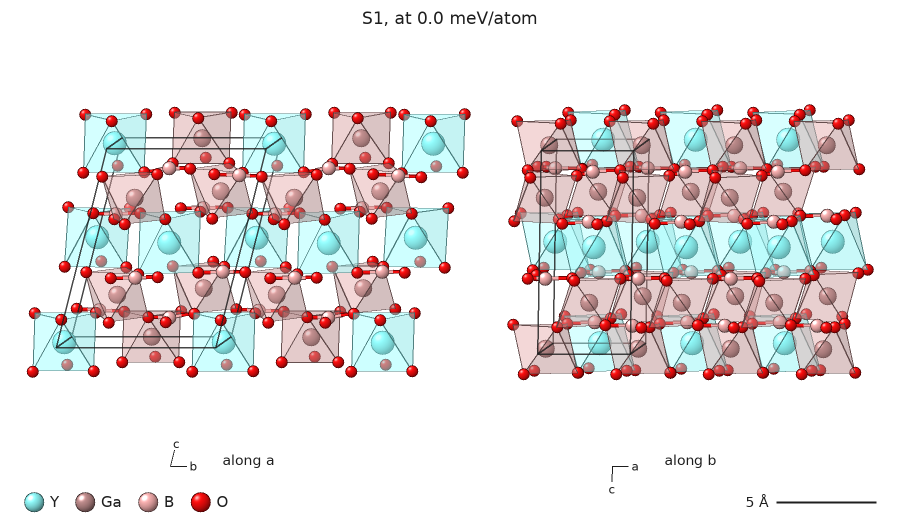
S1, at 0.0 meV/atom, seen along a (left) and along b (right), with its conventional cell outlined. Polyhedra are drawn round Y and Ga.

S2, with 40 atoms in the cell that was calculated:
R-3; a 9.388, b 9.388, c 15.148, α 90.0, β 90.0, γ 120.0
Y 9e 0.167 0.333 0.333
Ga 9d 0.833 0.167 0.167
Ga 3a 0.000 0.000 0.000
Ga 3b 0.333 0.667 0.167
B 18f 0.992 0.501 0.244
B 6c 0.333 0.667 0.903
O 18f 0.497 0.148 0.254
O 18f 0.320 0.806 0.907
O 18f 0.520 0.817 0.089
O 18f 0.009 0.320 0.094
Y has 6 O at 2.25–2.27 Å; Ga has 6 O at 1.90–2.11 Å; B has 3 O at 1.37–1.38 Å.
Volume 9.63 Å³/atom. Energy +3.1 meV/atom.
By those neighbours, no two Y share an anion; the Ga polyhedra share corners with one another and form isolated groups and a three-dimensional network; no two B share an anion. All the bonds between cations and anions together form a three-dimensional network.

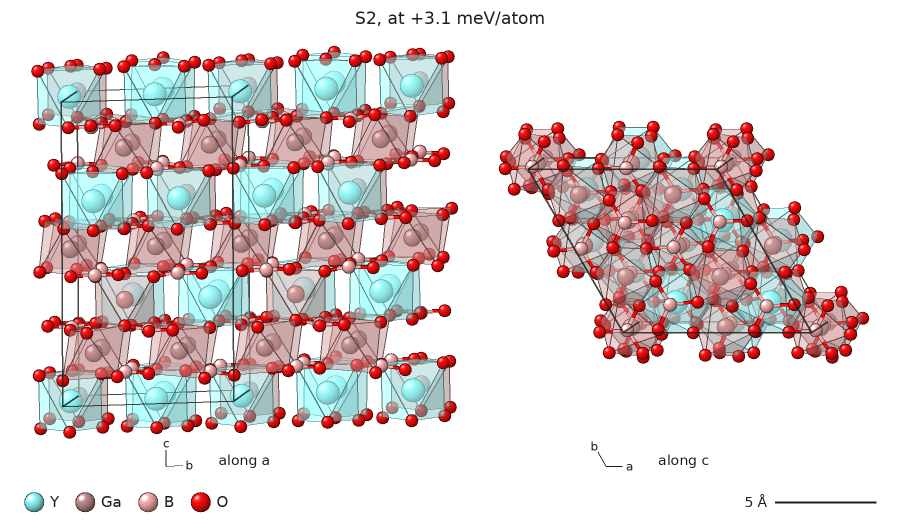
S2, at +3.1 meV/atom, seen along a (left) and along c (right), with its conventional cell outlined. Polyhedra are drawn round Y and Ga.

S3, with 40 atoms in the cell that was calculated:
P-1; a 7.396, b 7.401, c 8.135, α 68.6, β 68.7, γ 78.7
Y 1e 0.500 0.500 0.000
Y 2i 0.255 0.746 0.495
Ga 1c 0.000 0.500 0.000
Ga 2i 0.755 0.756 0.504
Ga 1d 0.500 0.000 0.000
Ga 1a 0.000 0.000 0.000
B 2i 0.863 0.869 0.766
B 2i 0.627 0.110 0.255
B 2i 0.890 0.384 0.749
B 2i 0.352 0.356 0.762
O 2i 0.826 0.456 0.896
O 2i 0.553 0.721 0.108
O 2i 0.522 0.746 0.732
O 2i 0.584 0.697 0.396
O 2i 0.298 0.970 0.601
O 2i 0.291 0.993 0.225
O 2i 0.190 0.528 0.393
O 2i 0.213 0.507 0.773
O 2i 0.930 0.804 0.614
O 2i 0.295 0.942 0.906
O 2i 0.045 0.196 0.100
O 2i 0.017 0.221 0.747
Y has 6 O at 2.24–2.27 Å; Ga has 6 O at 1.91–2.10 Å; B has 3 O at 1.37–1.38 Å.
Volume 9.63 Å³/atom. Energy +3.8 meV/atom.
By those neighbours, no two Y share an anion; the Ga polyhedra share corners with one another and form sheets; no two B share an anion. All the bonds between cations and anions together form a three-dimensional network.

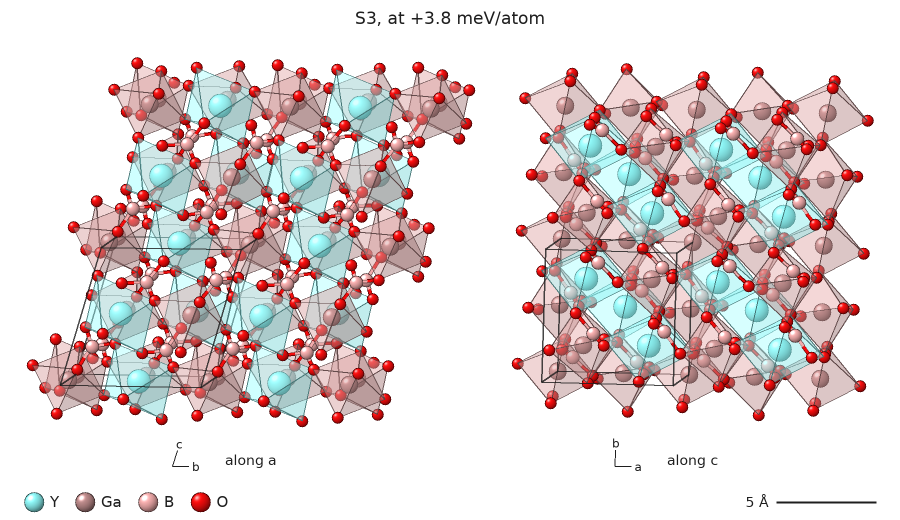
S3, at +3.8 meV/atom, seen along a (left) and along c (right), with its conventional cell outlined. Polyhedra are drawn round Y and Ga.

S4, with 40 atoms in the cell that was calculated:
P1; a 4.676, b 8.124, c 10.482, α 74.7, β 89.9, γ 90.0
Y 0.017 0.265 0.238
Y 0.499 0.995 0.511
Y 0.483 0.743 0.241
Ga 0.997 0.498 0.516
Ga 0.494 0.505 0.980
Ga 0.000 0.747 0.757
Ga 0.005 0.007 0.985
Ga 0.500 0.253 0.754
B 0.502 0.379 0.392
B 0.503 0.879 0.871
B 0.492 0.614 0.639
B 0.509 0.134 0.093
B 0.992 0.865 0.381
B 0.997 0.377 0.867
B 0.008 0.126 0.645
B 0.988 0.635 0.095
O 0.621 0.238 0.366
O 0.652 0.730 0.870
O 0.207 0.387 0.396
O 0.208 0.874 0.874
O 0.667 0.516 0.396
O 0.141 0.524 0.870
O 0.788 0.627 0.631
O 0.802 0.124 0.099
O 0.348 0.469 0.634
O 0.812 0.499 0.100
O 0.338 0.754 0.649
O 0.377 0.285 0.093
O 0.137 0.714 0.399
O 0.145 0.230 0.868
O 0.703 0.873 0.370
O 0.700 0.380 0.864
O 0.140 0.013 0.370
O 0.652 0.027 0.869
O 0.299 0.134 0.647
O 0.278 0.605 0.103
O 0.886 0.972 0.643
O 0.344 0.992 0.099
O 0.841 0.271 0.631
O 0.880 0.787 0.106
Y has 6 O at 2.19–2.32 Å; Ga has 6 O at 1.91–2.08 Å; B has 3 O at 1.35–1.39 Å.
Volume 9.60 Å³/atom. Energy +6.7 meV/atom.
By those neighbours, the Y polyhedra share corners with one another and form chains; the Ga polyhedra share corners with one another and form sheets; no two B share an anion. All the bonds between cations and anions together form a three-dimensional network.

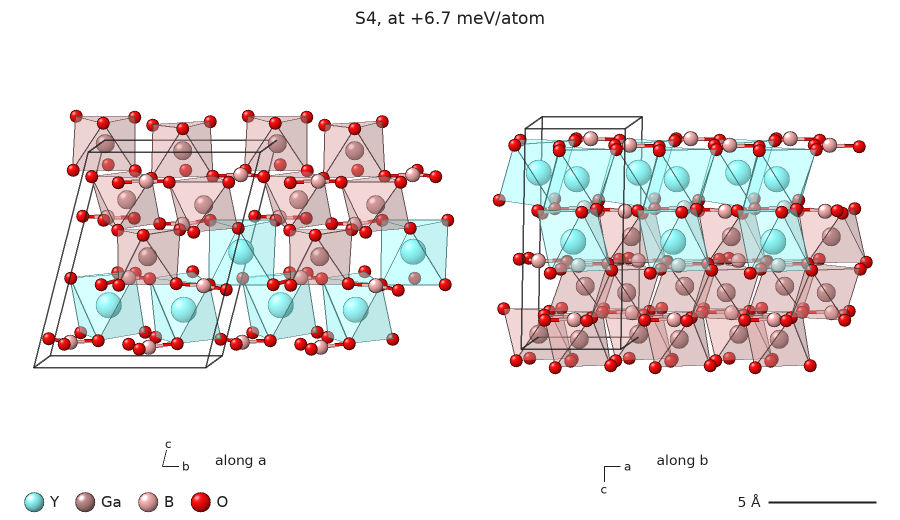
S4, at +6.7 meV/atom, seen along a (left) and along b (right), with its conventional cell outlined. Polyhedra are drawn round Y and Ga.

S5, with 40 atoms in the cell that was calculated:
P-1; a 5.717, b 8.769, c 8.787, α 64.6, β 77.7, γ 77.5
Y 1e 0.500 0.500 0.000
Y 1a 0.000 0.000 0.000
Y 1f 0.500 0.000 0.500
Ga 2i 0.500 0.746 0.254
Ga 2i 0.002 0.748 0.748
Ga 1g 0.000 0.500 0.500
B 2i 0.493 0.620 0.615
B 2i 0.475 0.120 0.117
B 2i 0.014 0.385 0.870
B 2i 0.019 0.872 0.378
O 2i 0.654 0.474 0.628
O 2i 0.338 0.631 0.754
O 2i 0.004 0.754 0.977
O 2i 0.622 0.970 0.137
O 2i 0.491 0.261 0.964
O 2i 0.829 0.134 0.762
O 2i 0.877 0.535 0.862
O 2i 0.883 0.027 0.367
O 2i 0.850 0.629 0.277
O 2i 0.491 0.761 0.466
O 2i 0.015 0.274 0.476
O 2i 0.333 0.140 0.256
Y has 6 O at 2.23–2.26 Å; Ga has 6 O at 1.91–2.08 Å; B has 3 O at 1.36–1.39 Å.
Volume 9.62 Å³/atom. Energy +7.0 meV/atom.
By those neighbours, no two Y share an anion; the Ga polyhedra share corners with one another and form chains; no two B share an anion. All the bonds between cations and anions together form a three-dimensional network.

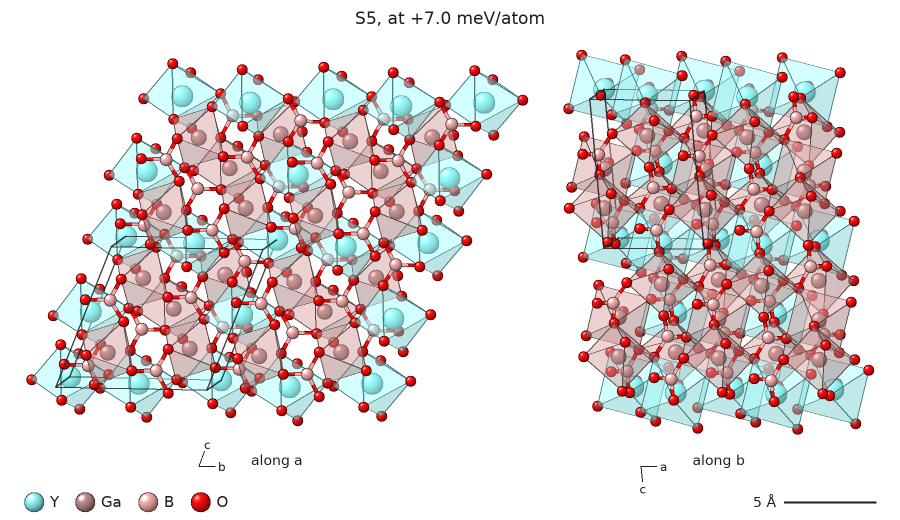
S5, at +7.0 meV/atom, seen along a (left) and along b (right), with its conventional cell outlined. Polyhedra are drawn round Y and Ga.

S6, with 40 atoms in the cell that was calculated:
C2; a 11.504, b 9.536, c 7.462, α 90.0, β 104.7, γ 90.0
Y 2b 0.000 0.454 0.500
Y 2b 0.000 0.992 0.500
Y 2a 0.000 0.489 0.000
Ga 4c 0.778 0.775 0.050
Ga 2a 0.000 0.951 0.000
Ga 4c 0.770 0.271 0.554
B 4c 0.978 0.219 0.191
B 4c 0.972 0.728 0.712
B 4c 0.257 0.500 0.750
B 4c 0.746 0.554 0.753
O 4c 0.675 0.430 0.100
O 4c 0.196 0.426 0.599
O 4c 0.982 0.586 0.725
O 4c 0.942 0.296 0.680
O 4c 0.952 0.806 0.156
O 4c 0.012 0.076 0.802
O 4c 0.754 0.645 0.251
O 4c 0.319 0.622 0.405
O 4c 0.813 0.618 0.910
O 4c 0.898 0.796 0.566
O 4c 0.893 0.296 0.065
O 4c 0.742 0.409 0.750
Y has 6 O at 2.15–2.42 Å; Ga has 6 O at 1.92–2.05 Å; B has 3 O at 1.36–1.39 Å.
Volume 9.90 Å³/atom. Energy +15.6 meV/atom.
By those neighbours, the Y polyhedra share corners with one another and form isolated groups and chains; the Ga polyhedra share edges with one another and form isolated groups; no two B share an anion. All the bonds between cations and anions together form a three-dimensional network.

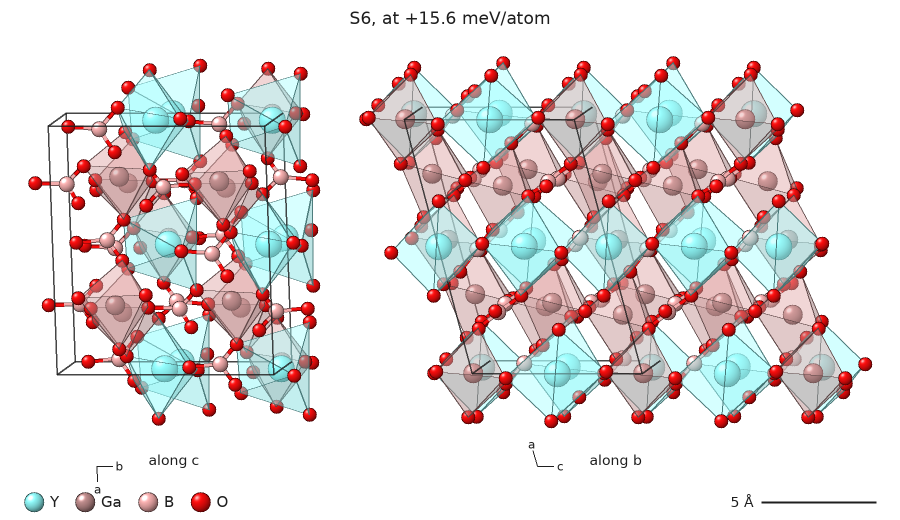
S6, at +15.6 meV/atom, seen along c (left) and along b (right), with its conventional cell outlined. Polyhedra are drawn round Y and Ga.

S7, with 40 atoms in the cell that was calculated:
P1; a 4.647, b 8.190, c 10.526, α 73.8, β 89.8, γ 89.2
Y 0.982 0.262 0.243
Y 0.021 0.738 0.760
Y 0.501 0.000 0.502
Ga 0.001 0.500 0.501
Ga 0.502 0.500 0.002
Ga 0.001 0.000 0.001
Ga 0.511 0.747 0.246
Ga 0.490 0.253 0.757
B 0.490 0.611 0.622
B 0.488 0.121 0.108
B 0.512 0.389 0.381
B 0.514 0.879 0.895
B 0.985 0.138 0.639
B 0.017 0.636 0.123
B 0.017 0.862 0.364
B 0.985 0.364 0.880
O 0.611 0.753 0.643
O 0.616 0.273 0.105
O 0.196 0.623 0.602
O 0.193 0.123 0.104
O 0.650 0.468 0.630
O 0.170 0.497 0.109
O 0.806 0.377 0.401
O 0.809 0.877 0.898
O 0.352 0.532 0.373
O 0.832 0.503 0.895
O 0.391 0.247 0.360
O 0.386 0.727 0.898
O 0.149 0.280 0.630
O 0.156 0.780 0.127
O 0.690 0.133 0.649
O 0.721 0.613 0.140
O 0.114 0.991 0.627
O 0.653 0.975 0.124
O 0.311 0.867 0.354
O 0.281 0.387 0.862
O 0.888 0.008 0.376
O 0.349 0.025 0.879
O 0.853 0.720 0.373
O 0.846 0.220 0.876
Y has 6 O at 2.20–2.32 Å; Ga has 6 O at 1.89–2.21 Å; B has 3 O at 1.36–1.39 Å.
Volume 9.62 Å³/atom. Energy +18.2 meV/atom.
By those neighbours, the Y polyhedra share corners with one another and form chains; the Ga polyhedra share corners with one another and form a three-dimensional network; no two B share an anion. All the bonds between cations and anions together form a three-dimensional network.

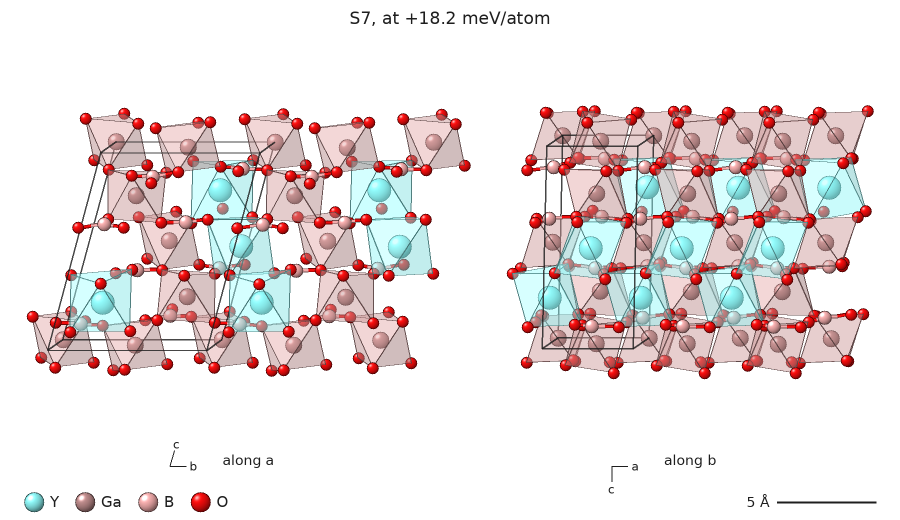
S7, at +18.2 meV/atom, seen along a (left) and along b (right), with its conventional cell outlined. Polyhedra are drawn round Y and Ga.

S8, with 40 atoms in the cell that was calculated:
P1; a 4.649, b 8.116, c 10.825, α 72.0, β 88.6, γ 87.7
Y 0.460 0.787 0.239
Y 0.497 0.019 0.508
Y 0.453 0.288 0.751
Ga 0.959 0.484 0.469
Ga 0.976 0.990 0.972
Ga 0.018 0.737 0.762
Ga 0.491 0.506 0.009
Ga 0.010 0.244 0.236
B 0.553 0.628 0.636
B 0.973 0.625 0.113
B 0.991 0.868 0.384
B 0.489 0.868 0.879
B 0.988 0.123 0.634
B 0.534 0.138 0.119
B 0.464 0.382 0.360
B 0.002 0.374 0.900
O 0.701 0.770 0.638
O 0.108 0.777 0.104
O 0.275 0.596 0.679
O 0.678 0.625 0.114
O 0.695 0.495 0.602
O 0.690 0.004 0.094
O 0.275 0.854 0.412
O 0.785 0.870 0.872
O 0.843 0.027 0.355
O 0.836 0.524 0.881
O 0.853 0.726 0.372
O 0.345 0.722 0.883
O 0.145 0.272 0.593
O 0.675 0.285 0.120
O 0.699 0.134 0.642
O 0.255 0.101 0.157
O 0.134 0.966 0.653
O 0.139 0.476 0.127
O 0.762 0.368 0.367
O 0.290 0.365 0.926
O 0.318 0.524 0.375
O 0.339 0.015 0.885
O 0.320 0.243 0.350
O 0.892 0.235 0.870
Y has 6 or 7 O at 2.21–2.58 Å; Ga has 5 or 6 O at 1.88–2.24 Å; B has 3 O at 1.34–1.39 Å.
Volume 9.70 Å³/atom. Energy +20.4 meV/atom.
By those neighbours, the Y polyhedra share corners with one another and form isolated groups; the Ga polyhedra share corners with one another and form chains; no two B share an anion. All the bonds between cations and anions together form a three-dimensional network.

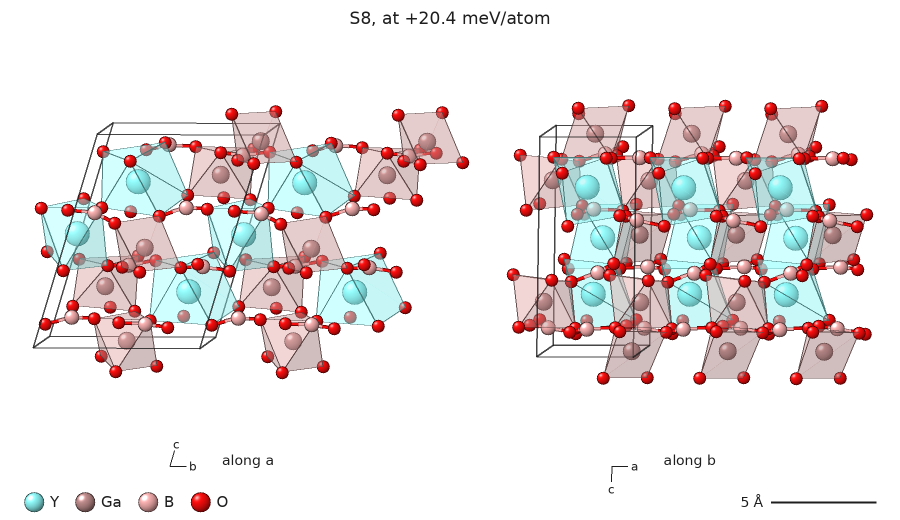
S8, at +20.4 meV/atom, seen along a (left) and along b (right), with its conventional cell outlined. Polyhedra are drawn round Y and Ga.

S9, with 40 atoms in the cell that was calculated:
P1; a 4.646, b 8.128, c 10.641, α 73.5, β 89.4, γ 89.1
Y 0.455 0.029 0.493
Y 0.979 0.753 0.750
Y 0.482 0.746 0.248
Ga 0.022 0.493 0.510
Ga 0.990 0.001 0.992
Ga 0.499 0.257 0.759
Ga 0.966 0.239 0.218
Ga 0.483 0.495 0.001
B 0.547 0.378 0.381
B 0.996 0.369 0.882
B 0.013 0.140 0.635
B 0.474 0.128 0.108
B 0.983 0.878 0.371
B 0.489 0.874 0.890
B 0.518 0.617 0.627
B 0.992 0.616 0.114
O 0.684 0.243 0.348
O 0.142 0.223 0.878
O 0.259 0.361 0.411
O 0.696 0.378 0.875
O 0.700 0.518 0.386
O 0.656 0.020 0.873
O 0.303 0.132 0.660
O 0.773 0.122 0.108
O 0.908 0.005 0.597
O 0.829 0.472 0.117
O 0.845 0.280 0.635
O 0.333 0.273 0.119
O 0.140 0.726 0.400
O 0.624 0.719 0.898
O 0.693 0.883 0.374
O 0.197 0.879 0.889
O 0.135 0.030 0.334
O 0.146 0.509 0.890
O 0.811 0.611 0.616
O 0.285 0.599 0.120
O 0.351 0.475 0.637
O 0.330 0.988 0.100
O 0.403 0.768 0.640
O 0.871 0.771 0.116
Y has 6 O at 2.21–2.37 Å; Ga has 5 or 6 O at 1.90–2.08 Å; B has 3 O at 1.34–1.40 Å.
Volume 9.63 Å³/atom. Energy +21.4 meV/atom.
By those neighbours, the Y polyhedra share corners with one another and form chains; the Ga polyhedra share corners with one another and form chains; no two B share an anion. All the bonds between cations and anions together form a three-dimensional network.

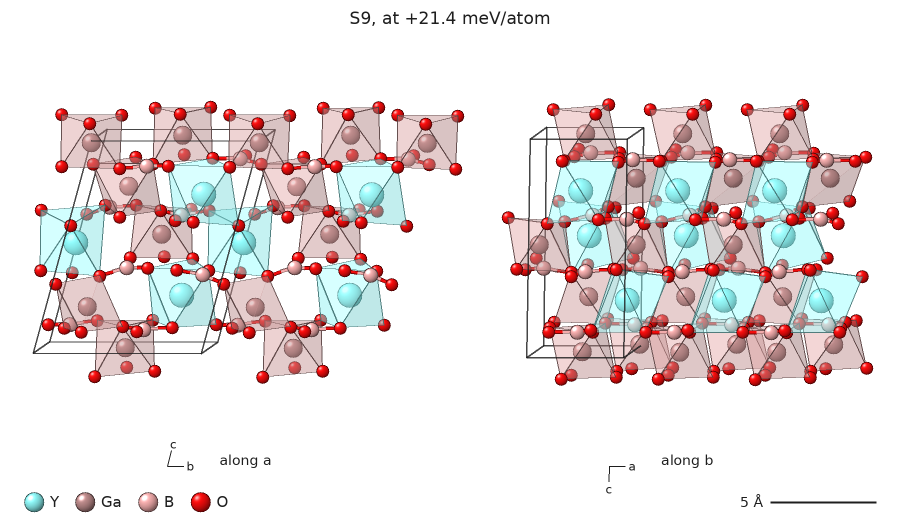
S9, at +21.4 meV/atom, seen along a (left) and along b (right), with its conventional cell outlined. Polyhedra are drawn round Y and Ga.

S10, with 40 atoms in the cell that was calculated:
P1; a 4.637, b 8.107, c 10.654, α 106.1, β 91.5, γ 90.6
Y 0.464 0.908 0.488
Y 0.976 0.155 0.758
Y 0.436 0.648 0.766
Ga 0.489 0.408 0.018
Ga 0.057 0.408 0.486
Ga 0.994 0.657 0.239
Ga 0.505 0.163 0.249
Ga 0.984 0.914 0.020
B 0.580 0.286 0.610
B 0.889 0.772 0.618
B 0.977 0.536 0.909
B 0.487 0.035 0.909
B 0.487 0.786 0.130
B 0.998 0.286 0.135
B 0.994 0.035 0.351
B 0.535 0.528 0.366
O 0.476 0.151 0.653
O 0.017 0.626 0.629
O 0.296 0.288 0.137
O 0.783 0.782 0.127
O 0.412 0.414 0.595
O 0.852 0.432 0.130
O 0.685 0.511 0.895
O 0.191 0.017 0.896
O 0.680 0.382 0.366
O 0.154 0.398 0.899
O 0.687 0.672 0.359
O 0.172 0.180 0.368
O 0.342 0.635 0.132
O 0.851 0.138 0.136
O 0.598 0.788 0.637
O 0.875 0.292 0.600
O 0.345 0.935 0.129
O 0.027 0.911 0.596
O 0.702 0.044 0.358
O 0.239 0.543 0.377
O 0.649 0.894 0.906
O 0.126 0.881 0.339
O 0.621 0.188 0.911
O 0.100 0.691 0.912
Y has 6 or 7 O at 2.16–2.60 Å; Ga has 6 O at 1.92–2.23 Å; B has 3 O at 1.35–1.39 Å.
Volume 9.61 Å³/atom. Energy +22.7 meV/atom.
By those neighbours, the Y polyhedra share corners and edges with one another and form chains; the Ga polyhedra share corners with one another and form sheets; no two B share an anion. All the bonds between cations and anions together form a three-dimensional network.

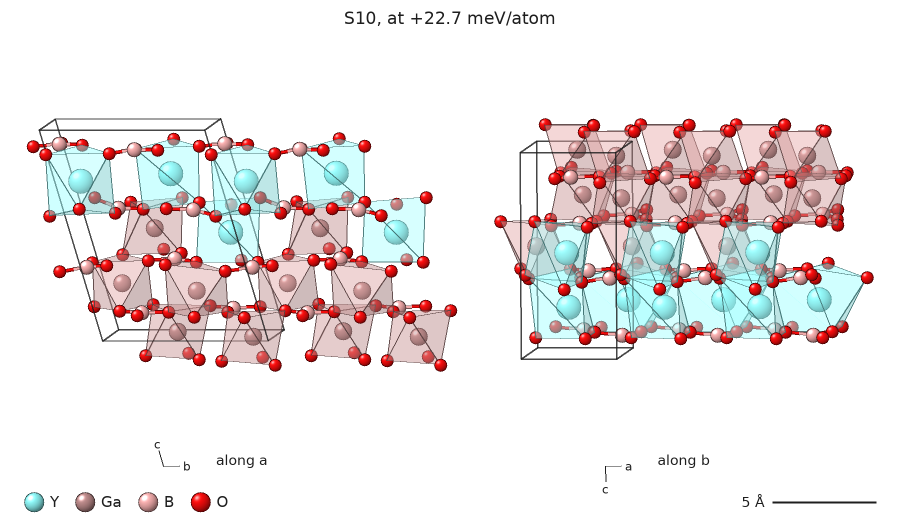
S10, at +22.7 meV/atom, seen along a (left) and along b (right), with its conventional cell outlined. Polyhedra are drawn round Y and Ga.

S11, with 40 atoms in the cell that was calculated:
P-1; a 5.719, b 8.750, c 8.822, α 64.0, β 77.7, γ 77.7
Y 2i 0.014 0.256 0.733
Y 1d 0.500 0.000 0.000
Ga 1b 0.000 0.000 0.500
Ga 1h 0.500 0.500 0.500
Ga 2i 0.496 0.747 0.748
Ga 1c 0.000 0.500 0.000
B 2i 0.503 0.386 0.881
B 2i 0.003 0.864 0.864
B 2i 0.988 0.375 0.359
B 2i 0.481 0.880 0.386
O 2i 0.126 0.129 0.990
O 2i 0.971 0.010 0.716
O 2i 0.491 0.468 0.273
O 2i 0.651 0.243 0.880
O 2i 0.846 0.281 0.134
O 2i 0.837 0.399 0.495
O 2i 0.594 0.729 0.373
O 2i 0.663 0.124 0.468
O 2i 0.525 0.029 0.245
O 2i 0.011 0.484 0.792
O 2i 0.151 0.227 0.387
O 2i 0.351 0.378 0.029
Y has 6 O at 2.19–2.32 Å; Ga has 6 O at 1.88–2.16 Å; B has 3 O at 1.36–1.39 Å.
Volume 9.60 Å³/atom. Energy +23.1 meV/atom.
By those neighbours, the Y polyhedra share corners with one another and form chains; the Ga polyhedra share corners with one another and form a three-dimensional network; no two B share an anion. All the bonds between cations and anions together form a three-dimensional network.

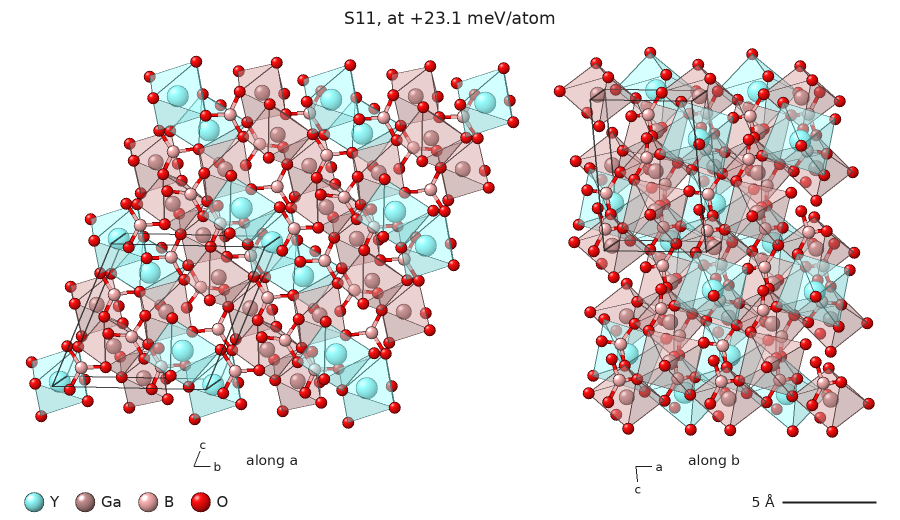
S11, at +23.1 meV/atom, seen along a (left) and along b (right), with its conventional cell outlined. Polyhedra are drawn round Y and Ga.

S12, with 40 atoms in the cell that was calculated:
P1; a 4.678, b 8.122, c 10.486, α 101.6, β 91.5, γ 90.4
Y 0.488 0.018 0.001
Y 0.495 0.504 0.506
Y 0.985 0.003 0.507
Ga 0.481 0.768 0.253
Ga 0.990 0.731 0.761
Ga 0.968 0.271 0.247
Ga 0.518 0.241 0.762
Ga 0.974 0.545 0.022
B 0.986 0.631 0.358
B 0.028 0.093 0.859
B 0.972 0.908 0.144
B 0.010 0.376 0.656
B 0.473 0.133 0.358
B 0.507 0.602 0.884
B 0.477 0.414 0.130
B 0.491 0.870 0.647
O 0.861 0.480 0.363
O 0.782 0.849 0.641
O 0.279 0.643 0.361
O 0.220 0.221 0.878
O 0.822 0.770 0.367
O 0.131 0.935 0.864
O 0.683 0.899 0.152
O 0.845 0.235 0.648
O 0.092 0.060 0.135
O 0.876 0.524 0.649
O 0.133 0.763 0.130
O 0.209 0.600 0.885
O 0.348 0.980 0.362
O 0.664 0.458 0.888
O 0.765 0.152 0.368
O 0.658 0.746 0.882
O 0.307 0.273 0.362
O 0.741 0.112 0.859
O 0.178 0.410 0.124
O 0.321 0.731 0.644
O 0.625 0.271 0.135
O 0.303 0.365 0.652
O 0.623 0.564 0.134
O 0.379 0.024 0.639
Y has 6 or 7 O at 2.18–2.60 Å; Ga has 5 or 6 O at 1.88–2.14 Å; B has 3 O at 1.35–1.40 Å.
Volume 9.75 Å³/atom. Energy +24.9 meV/atom.
By those neighbours, no two Y share an anion; the Ga polyhedra share corners with one another and form chains; no two B share an anion. All the bonds between cations and anions together form a three-dimensional network.

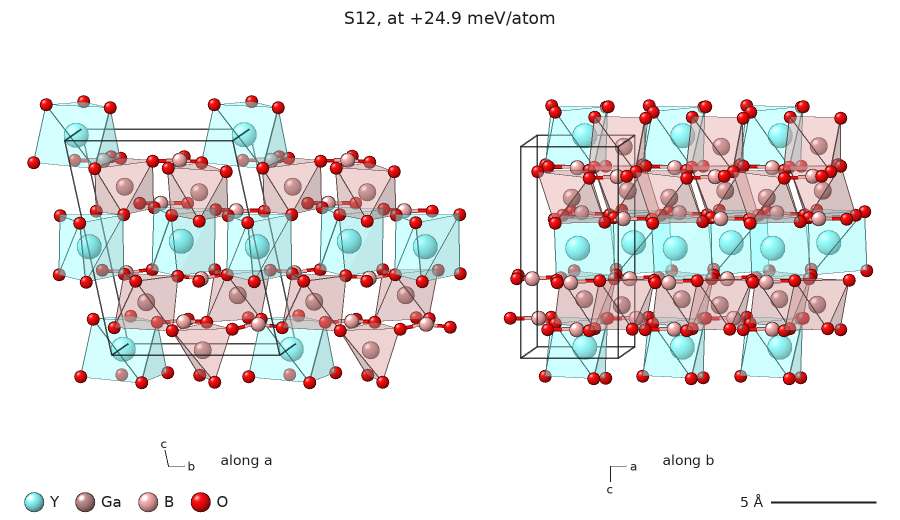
S12, at +24.9 meV/atom, seen along a (left) and along b (right), with its conventional cell outlined. Polyhedra are drawn round Y and Ga.

S13, with 40 atoms in the cell that was calculated:
P1; a 7.301, b 7.362, c 8.125, α 69.3, β 72.7, γ 78.7
Y 0.526 0.990 0.036
Y 0.032 0.477 0.030
Y 0.247 0.735 0.531
Ga 0.555 0.518 0.953
Ga 0.746 0.238 0.513
Ga 0.747 0.760 0.491
Ga 0.042 0.014 0.959
Ga 0.240 0.255 0.491
B 0.879 0.874 0.754
B 0.615 0.598 0.261
B 0.098 0.642 0.260
B 0.885 0.367 0.741
B 0.399 0.363 0.739
B 0.104 0.113 0.266
B 0.606 0.150 0.261
B 0.402 0.878 0.747
O 0.951 0.285 0.895
O 0.704 0.556 0.101
O 0.448 0.720 0.269
O 0.832 0.966 0.884
O 0.010 0.714 0.773
O 0.552 0.254 0.100
O 0.216 0.061 0.389
O 0.952 0.290 0.600
O 0.747 0.527 0.733
O 0.021 0.713 0.404
O 0.195 0.461 0.270
O 0.803 0.947 0.605
O 0.462 0.789 0.903
O 0.186 0.079 0.100
O 0.931 0.222 0.286
O 0.349 0.472 0.857
O 0.550 0.222 0.743
O 0.062 0.746 0.093
O 0.704 0.539 0.404
O 0.483 0.818 0.599
O 0.244 0.018 0.741
O 0.538 0.220 0.407
O 0.700 0.968 0.265
O 0.287 0.410 0.617
Y has 6 or 7 O at 2.18–2.53 Å; Ga has 5 or 6 O at 1.89–2.17 Å; B has 3 O at 1.36–1.39 Å.
Volume 9.70 Å³/atom. Energy +25.0 meV/atom.
By those neighbours, the Y polyhedra share corners with one another and form isolated groups; the Ga polyhedra share corners with one another and form sheets; no two B share an anion. All the bonds between cations and anions together form a three-dimensional network.

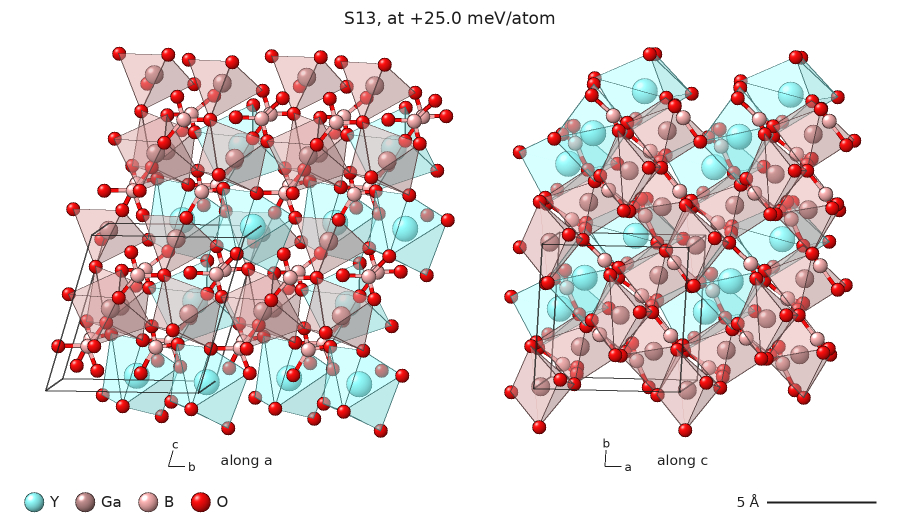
S13, at +25.0 meV/atom, seen along a (left) and along c (right), with its conventional cell outlined. Polyhedra are drawn round Y and Ga.

S14, with 40 atoms in the cell that was calculated:
P1; a 7.311, b 7.360, c 7.696, α 78.6, β 75.2, γ 78.7
Y 0.505 0.993 0.028
Y 0.971 0.493 0.527
Y 0.469 0.001 0.528
Ga 0.532 0.495 0.981
Ga 0.022 0.992 0.985
Ga 0.013 0.504 0.004
Ga 0.989 0.003 0.446
Ga 0.491 0.504 0.451
B 0.242 0.746 0.238
B 0.760 0.259 0.235
B 0.791 0.220 0.753
B 0.276 0.722 0.753
B 0.777 0.754 0.757
B 0.273 0.268 0.756
B 0.250 0.266 0.231
B 0.759 0.744 0.248
O 0.435 0.145 0.768
O 0.605 0.739 0.882
O 0.689 0.396 0.761
O 0.622 0.897 0.269
O 0.273 0.576 0.897
O 0.793 0.080 0.900
O 0.764 0.406 0.093
O 0.233 0.881 0.091
O 0.403 0.611 0.231
O 0.109 0.260 0.894
O 0.910 0.746 0.099
O 0.421 0.279 0.107
O 0.615 0.263 0.389
O 0.104 0.757 0.395
O 0.096 0.403 0.236
O 0.181 0.903 0.760
O 0.739 0.587 0.377
O 0.243 0.096 0.349
O 0.269 0.380 0.588
O 0.772 0.880 0.599
O 0.940 0.632 0.775
O 0.903 0.104 0.228
O 0.405 0.702 0.590
O 0.917 0.196 0.589
Y has 6 or 7 O at 2.18–2.51 Å; Ga has 5 or 6 O at 1.88–2.17 Å; B has 3 O at 1.35–1.39 Å.
Volume 9.70 Å³/atom. Energy +25.5 meV/atom.
By those neighbours, the Y polyhedra share corners with one another and form isolated groups and chains; the Ga polyhedra share corners with one another and form sheets; no two B share an anion. All the bonds between cations and anions together form a three-dimensional network.

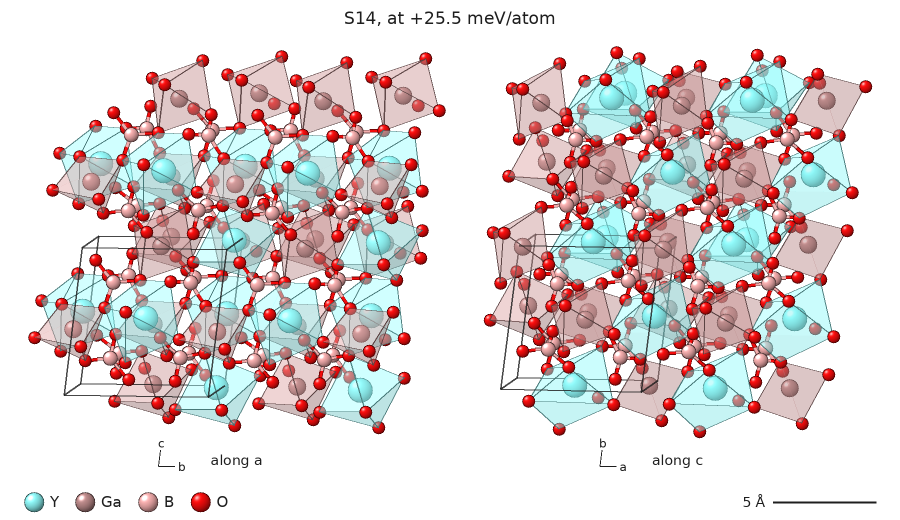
S14, at +25.5 meV/atom, seen along a (left) and along c (right), with its conventional cell outlined. Polyhedra are drawn round Y and Ga.

S15, with 40 atoms in the cell that was calculated:
P1; a 5.660, b 8.849, c 9.142, α 62.3, β 76.0, γ 75.1
Y 0.425 0.596 0.002
Y 0.393 0.876 0.231
Y 0.395 0.362 0.735
Ga 0.921 0.579 0.450
Ga 0.947 0.313 0.247
Ga 0.918 0.074 0.950
Ga 0.439 0.093 0.490
Ga 0.942 0.826 0.733
B 0.428 0.968 0.839
B 0.926 0.942 0.388
B 0.920 0.715 0.100
B 0.458 0.719 0.611
B 0.439 0.463 0.363
B 0.933 0.437 0.892
B 0.938 0.215 0.599
B 0.457 0.210 0.126
O 0.607 0.828 0.851
O 0.259 0.952 0.981
O 0.456 0.616 0.227
O 0.038 0.786 0.385
O 0.011 0.082 0.254
O 0.798 0.433 0.041
O 0.091 0.212 0.457
O 0.503 0.080 0.278
O 0.795 0.866 0.108
O 0.582 0.705 0.467
O 0.951 0.563 0.243
O 0.284 0.865 0.602
O 0.597 0.312 0.368
O 0.257 0.457 0.495
O 0.408 0.116 0.695
O 0.033 0.282 0.881
O 0.001 0.581 0.755
O 0.776 0.947 0.530
O 0.045 0.717 0.951
O 0.490 0.579 0.759
O 0.797 0.367 0.597
O 0.571 0.186 0.984
O 0.918 0.065 0.744
O 0.274 0.349 0.110
Y has 6 or 7 O at 2.20–2.58 Å; Ga has 5 or 6 O at 1.89–2.20 Å; B has 3 O at 1.36–1.40 Å.
Volume 9.70 Å³/atom. Energy +26.0 meV/atom.
By those neighbours, the Y polyhedra share corners with one another and form isolated groups; the Ga polyhedra share corners with one another and form chains; no two B share an anion. All the bonds between cations and anions together form a three-dimensional network.

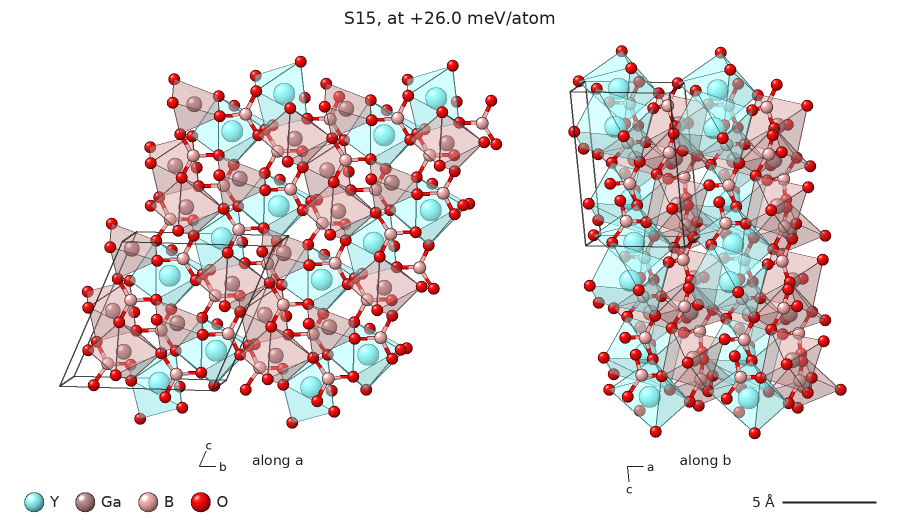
S15, at +26.0 meV/atom, seen along a (left) and along b (right), with its conventional cell outlined. Polyhedra are drawn round Y and Ga.

S16, with 40 atoms in the cell that was calculated:
P1; a 7.362, b 7.459, c 8.097, α 68.0, β 69.1, γ 78.3
Y 0.509 0.505 0.998
Y 0.018 0.480 0.011
Y 0.269 0.732 0.524
Ga 0.508 0.002 0.004
Ga 0.742 0.236 0.505
Ga 0.761 0.759 0.502
Ga 0.996 0.003 0.998
Ga 0.234 0.238 0.497
B 0.868 0.882 0.757
B 0.629 0.635 0.255
B 0.111 0.634 0.255
B 0.877 0.367 0.737
B 0.385 0.358 0.726
B 0.114 0.117 0.262
B 0.622 0.113 0.255
B 0.391 0.903 0.748
O 0.931 0.280 0.899
O 0.708 0.558 0.114
O 0.485 0.784 0.237
O 0.798 0.958 0.901
O 0.009 0.734 0.762
O 0.542 0.178 0.109
O 0.207 0.056 0.395
O 0.943 0.290 0.595
O 0.754 0.533 0.729
O 0.041 0.700 0.404
O 0.233 0.465 0.256
O 0.800 0.952 0.604
O 0.457 0.833 0.901
O 0.194 0.076 0.095
O 0.948 0.241 0.280
O 0.329 0.476 0.834
O 0.534 0.216 0.744
O 0.065 0.729 0.092
O 0.679 0.555 0.418
O 0.483 0.830 0.603
O 0.224 0.025 0.746
O 0.550 0.205 0.388
O 0.773 0.968 0.255
O 0.291 0.407 0.595
Y has 6 O at 2.17–2.31 Å; Ga has 6 O at 1.89–2.22 Å; B has 3 O at 1.35–1.39 Å.
Volume 9.60 Å³/atom. Energy +26.1 meV/atom.
By those neighbours, the Y polyhedra share corners with one another and form chains; the Ga polyhedra share corners with one another and form a three-dimensional network; no two B share an anion. All the bonds between cations and anions together form a three-dimensional network.

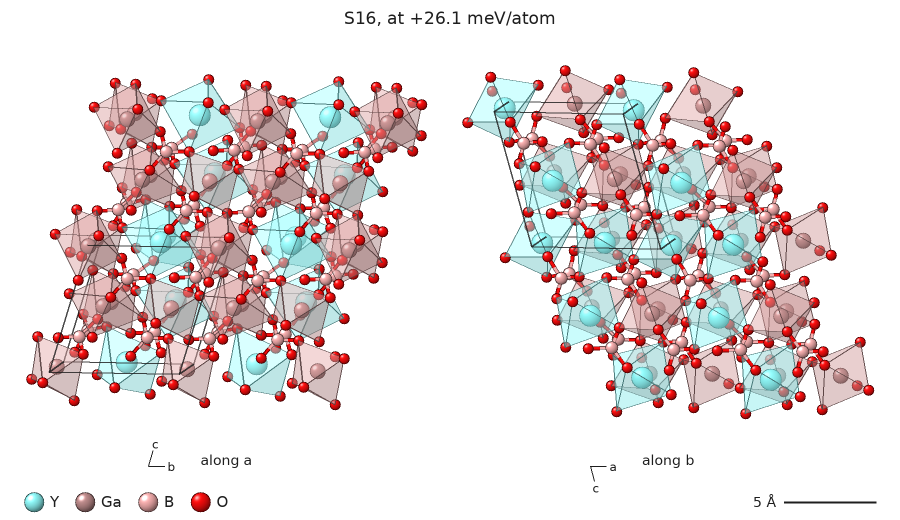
S16, at +26.1 meV/atom, seen along a (left) and along b (right), with its conventional cell outlined. Polyhedra are drawn round Y and Ga.

S17, with 40 atoms in the cell that was calculated:
P1; a 7.345, b 7.365, c 8.196, α 68.6, β 69.9, γ 78.6
Y 0.503 0.500 0.998
Y 0.514 0.989 0.010
Y 0.003 0.495 0.010
Ga 0.749 0.243 0.506
Ga 0.756 0.748 0.505
Ga 0.026 0.006 0.977
Ga 0.248 0.745 0.506
Ga 0.244 0.249 0.495
B 0.901 0.883 0.735
B 0.613 0.620 0.278
B 0.118 0.633 0.262
B 0.886 0.371 0.736
B 0.386 0.371 0.729
B 0.103 0.109 0.268
B 0.620 0.108 0.279
B 0.378 0.885 0.732
O 0.938 0.282 0.897
O 0.691 0.584 0.114
O 0.448 0.747 0.285
O 0.840 0.951 0.884
O 0.052 0.739 0.731
O 0.556 0.191 0.127
O 0.200 0.046 0.399
O 0.954 0.296 0.594
O 0.759 0.537 0.733
O 0.049 0.703 0.407
O 0.239 0.462 0.264
O 0.802 0.948 0.607
O 0.447 0.814 0.879
O 0.176 0.055 0.110
O 0.944 0.245 0.278
O 0.311 0.429 0.881
O 0.548 0.238 0.730
O 0.070 0.726 0.100
O 0.703 0.544 0.413
O 0.449 0.798 0.597
O 0.233 0.037 0.734
O 0.544 0.194 0.416
O 0.753 0.949 0.279
O 0.298 0.442 0.593
Y has 6 O at 2.15–2.34 Å; Ga has 5 or 6 O at 1.89–2.12 Å; B has 3 O at 1.36–1.39 Å.
Volume 9.66 Å³/atom. Energy +26.8 meV/atom.
By those neighbours, the Y polyhedra share corners with one another and form sheets; the Ga polyhedra share corners with one another and form sheets; no two B share an anion. All the bonds between cations and anions together form a three-dimensional network.

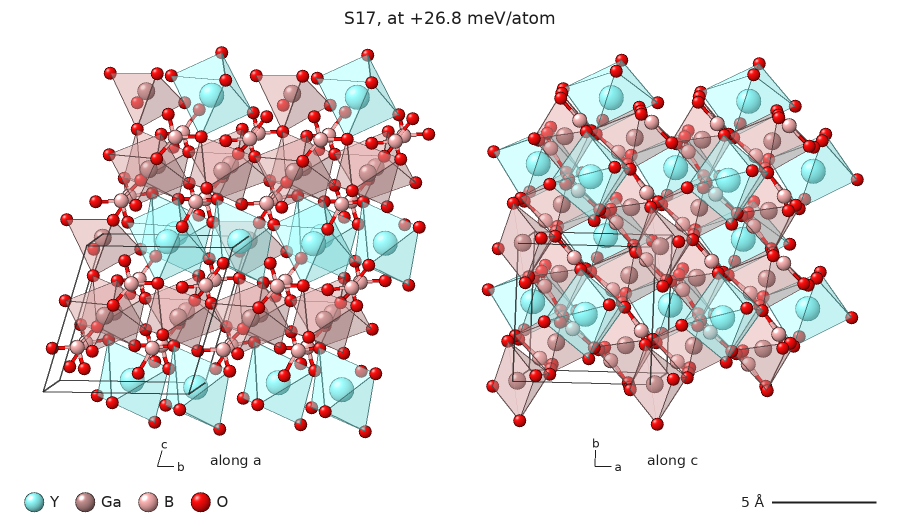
S17, at +26.8 meV/atom, seen along a (left) and along c (right), with its conventional cell outlined. Polyhedra are drawn round Y and Ga.

S18, with 40 atoms in the cell that was calculated:
P1; a 4.662, b 8.090, c 10.911, α 71.3, β 89.7, γ 89.3
Y 0.928 0.066 0.081
Y 0.469 0.773 0.349
Y 0.965 0.720 0.859
Ga 0.966 0.495 0.596
Ga 0.472 0.994 0.595
Ga 0.454 0.227 0.800
Ga 0.978 0.260 0.364
Ga 0.491 0.511 0.131
B 0.478 0.372 0.481
B 0.335 0.369 0.983
B 0.488 0.156 0.239
B 0.957 0.115 0.706
B 0.459 0.879 0.970
B 0.969 0.876 0.491
B 0.478 0.611 0.707
B 0.985 0.640 0.225
O 0.327 0.292 0.255
O 0.626 0.224 0.482
O 0.179 0.380 0.476
O 0.205 0.256 0.930
O 0.630 0.515 0.485
O 0.135 0.022 0.478
O 0.780 0.141 0.261
O 0.255 0.110 0.704
O 0.364 0.030 0.198
O 0.830 0.490 0.239
O 0.823 0.265 0.713
O 0.614 0.351 0.024
O 0.099 0.724 0.489
O 0.613 0.724 0.999
O 0.170 0.887 0.970
O 0.677 0.880 0.493
O 0.620 0.031 0.933
O 0.184 0.501 0.006
O 0.770 0.594 0.717
O 0.278 0.635 0.222
O 0.320 0.468 0.703
O 0.808 0.973 0.707
O 0.856 0.793 0.223
O 0.345 0.760 0.716
Y has 6 or 7 O at 2.21–2.61 Å; Ga has 5 or 6 O at 1.88–2.08 Å; B has 3 O at 1.35–1.40 Å.
Volume 9.74 Å³/atom. Energy +27.1 meV/atom.

S19, with 40 atoms in the cell that was calculated:
P1; a 4.707, b 8.107, c 10.675, α 106.0, β 94.5, γ 90.3
Y 0.028 0.503 0.999
Y 0.535 0.011 0.000
Y 0.017 0.998 0.500
Ga 0.500 0.254 0.747
Ga 0.579 0.763 0.246
Ga 0.409 0.498 0.508
Ga 0.984 0.745 0.740
Ga 0.070 0.263 0.260
B 0.948 0.378 0.627
B 0.544 0.392 0.150
B 0.500 0.625 0.849
B 0.862 0.607 0.383
B 0.491 0.871 0.636
B 0.063 0.890 0.143
B 0.019 0.124 0.858
B 0.581 0.127 0.367
O 0.802 0.524 0.624
O 0.666 0.538 0.133
O 0.242 0.368 0.621
O 0.713 0.255 0.151
O 0.802 0.233 0.632
O 0.771 0.868 0.131
O 0.208 0.635 0.853
O 0.572 0.596 0.386
O 0.662 0.767 0.852
O 0.041 0.480 0.396
O 0.631 0.477 0.857
O 0.253 0.375 0.144
O 0.365 0.027 0.650
O 0.869 0.137 0.358
O 0.779 0.863 0.629
O 0.230 0.749 0.138
O 0.310 0.729 0.620
O 0.186 0.042 0.143
O 0.735 0.153 0.871
O 0.414 0.265 0.379
O 0.192 0.263 0.861
O 0.946 0.752 0.351
O 0.132 0.970 0.861
O 0.474 0.970 0.377
Y has 6 O at 2.16–2.58 Å; Ga has 6 O at 1.91–2.27 Å; B has 3 O at 1.36–1.40 Å.
Volume 9.75 Å³/atom. Energy +27.2 meV/atom.

S20, with 40 atoms in the cell that was calculated:
P1; a 4.664, b 8.113, c 10.628, α 73.7, β 88.4, γ 89.5
Y 0.056 0.737 0.771
Y 0.468 0.983 0.492
Y 0.444 0.260 0.750
Ga 0.957 0.495 0.471
Ga 0.483 0.494 0.021
Ga 0.976 0.249 0.242
Ga 0.991 0.997 0.012
Ga 0.472 0.744 0.242
B 0.698 0.625 0.618
B 0.483 0.122 0.126
B 0.457 0.375 0.360
B 0.510 0.869 0.912
B 0.949 0.138 0.614
B 0.979 0.622 0.133
B 0.974 0.869 0.350
B 0.975 0.372 0.899
O 0.995 0.636 0.599
O 0.631 0.269 0.128
O 0.558 0.748 0.661
O 0.187 0.127 0.122
O 0.588 0.486 0.591
O 0.125 0.473 0.130
O 0.755 0.367 0.364
O 0.802 0.880 0.901
O 0.311 0.523 0.362
O 0.802 0.508 0.900
O 0.307 0.233 0.354
O 0.375 0.718 0.920
O 0.089 0.291 0.600
O 0.124 0.769 0.132
O 0.660 0.127 0.620
O 0.683 0.618 0.136
O 0.107 0.992 0.628
O 0.632 0.974 0.127
O 0.266 0.858 0.351
O 0.266 0.407 0.888
O 0.850 0.023 0.354
O 0.339 0.011 0.901
O 0.803 0.727 0.359
O 0.871 0.221 0.885
Y has 6 O at 2.17–2.58 Å (uncounted ones from 2.62); Ga has 6 O at 1.91–2.11 Å; B has 3 O at 1.35–1.40 Å.
Volume 9.65 Å³/atom. Energy +27.7 meV/atom.

S21, with 40 atoms in the cell that was calculated:
P1; a 4.671, b 8.171, c 10.802, α 71.7, β 87.3, γ 87.7
Y 0.924 0.522 0.987
Y 0.532 0.984 0.003
Y 0.993 0.033 0.495
Ga 0.503 0.246 0.230
Ga 0.493 0.742 0.721
Ga 0.537 0.496 0.504
Ga 0.036 0.753 0.276
Ga 0.002 0.255 0.749
B 0.059 0.394 0.382
B 0.479 0.378 0.850
B 0.310 0.609 0.145
B 0.009 0.621 0.621
B 0.519 0.877 0.370
B 0.037 0.873 0.864
B 0.026 0.115 0.139
B 0.514 0.125 0.642
O 0.203 0.532 0.394
O 0.615 0.527 0.839
O 0.774 0.364 0.412
O 0.185 0.371 0.857
O 0.213 0.261 0.353
O 0.215 0.740 0.853
O 0.454 0.481 0.108
O 0.307 0.627 0.613
O 0.419 0.751 0.161
O 0.350 0.274 0.626
O 0.013 0.603 0.163
O 0.865 0.477 0.623
O 0.649 0.030 0.358
O 0.144 0.027 0.866
O 0.226 0.878 0.371
O 0.760 0.823 0.898
O 0.685 0.728 0.386
O 0.652 0.236 0.861
O 0.317 0.131 0.131
O 0.802 0.120 0.660
O 0.858 0.257 0.135
O 0.860 0.767 0.630
O 0.910 0.963 0.141
O 0.397 0.982 0.623
Y has 6 or 7 O at 2.18–2.48 Å; Ga has 5 or 6 O at 1.88–2.14 Å; B has 3 O at 1.35–1.39 Å.
Volume 9.77 Å³/atom. Energy +27.9 meV/atom.

S22, with 40 atoms in the cell that was calculated:
P1; a 7.357, b 7.376, c 7.488, α 79.3, β 78.4, γ 78.5
Y 0.002 0.004 0.500
Y 0.505 0.996 0.501
Y 0.504 0.494 0.502
Ga 0.002 0.503 0.502
Ga 0.000 0.000 0.002
Ga 0.001 0.501 0.001
Ga 0.500 0.503 0.000
Ga 0.499 0.002 0.002
B 0.765 0.255 0.770
B 0.759 0.748 0.232
B 0.237 0.748 0.234
B 0.240 0.252 0.770
B 0.250 0.263 0.236
B 0.250 0.742 0.773
B 0.751 0.742 0.768
B 0.750 0.264 0.228
O 0.094 0.747 0.907
O 0.120 0.274 0.397
O 0.228 0.610 0.388
O 0.745 0.142 0.390
O 0.103 0.410 0.763
O 0.087 0.893 0.229
O 0.899 0.593 0.239
O 0.914 0.109 0.776
O 0.777 0.394 0.618
O 0.253 0.872 0.617
O 0.907 0.256 0.095
O 0.878 0.735 0.603
O 0.612 0.748 0.375
O 0.602 0.255 0.899
O 0.752 0.598 0.912
O 0.245 0.099 0.909
O 0.590 0.396 0.221
O 0.620 0.905 0.775
O 0.411 0.609 0.776
O 0.381 0.099 0.231
O 0.250 0.406 0.090
O 0.754 0.905 0.098
O 0.383 0.246 0.623
O 0.397 0.750 0.101
Y has 6 O at 2.15–2.32 Å; Ga has 6 O at 1.89–2.19 Å; B has 3 O at 1.36–1.39 Å.
Volume 9.64 Å³/atom. Energy +28.3 meV/atom.

S23, with 40 atoms in the cell that was calculated:
P-1; a 4.679, b 8.124, c 10.566, α 73.9, β 90.0, γ 89.1
Y 2i 0.483 0.257 0.756
Y 1f 0.500 0.000 0.500
Ga 1a 0.000 0.000 0.000
Ga 1g 0.000 0.500 0.500
Ga 2i 0.001 0.255 0.238
Ga 1e 0.500 0.500 0.000
B 2i 0.509 0.135 0.118
B 2i 0.992 0.122 0.627
B 2i 0.007 0.376 0.892
B 2i 0.476 0.377 0.368
O 2i 0.657 0.281 0.121
O 2i 0.143 0.272 0.604
O 2i 0.215 0.125 0.125
O 2i 0.705 0.129 0.628
O 2i 0.664 0.994 0.107
O 2i 0.676 0.485 0.612
O 2i 0.298 0.380 0.901
O 2i 0.772 0.387 0.360
O 2i 0.843 0.522 0.876
O 2i 0.866 0.033 0.355
O 2i 0.889 0.226 0.882
O 2i 0.332 0.238 0.353
Y has 6 O at 2.17–2.29 Å; Ga has 6 O at 1.88–2.23 Å; B has 3 O at 1.34–1.39 Å.
Volume 9.64 Å³/atom. Energy +28.3 meV/atom.

S24, with 40 atoms in the cell that was calculated:
P1; a 5.738, b 8.709, c 8.756, α 65.2, β 76.7, γ 77.6
Y 0.949 0.995 0.001
Y 0.435 0.252 0.763
Y 0.467 0.983 0.504
Ga 0.968 0.735 0.742
Ga 0.956 0.501 0.481
Ga 0.978 0.251 0.239
Ga 0.486 0.483 0.017
Ga 0.459 0.732 0.245
B 0.948 0.117 0.608
B 0.982 0.868 0.364
B 0.975 0.612 0.112
B 0.957 0.384 0.856
B 0.460 0.615 0.606
B 0.473 0.371 0.369
B 0.457 0.115 0.130
B 0.477 0.847 0.876
O 0.802 0.521 0.871
O 0.964 0.750 0.962
O 0.946 0.726 0.513
O 0.302 0.607 0.754
O 0.068 0.381 0.700
O 0.630 0.478 0.607
O 0.314 0.517 0.365
O 0.968 0.266 0.461
O 0.033 0.246 0.996
O 0.825 0.621 0.259
O 0.138 0.853 0.227
O 0.135 0.465 0.120
O 0.321 0.993 0.856
O 0.529 0.262 0.997
O 0.471 0.230 0.513
O 0.811 0.121 0.755
O 0.638 0.842 0.737
O 0.076 0.963 0.609
O 0.840 0.027 0.336
O 0.448 0.755 0.457
O 0.464 0.704 0.028
O 0.296 0.123 0.266
O 0.635 0.371 0.223
O 0.566 0.962 0.119
Y has 6 O at 2.18–2.31 Å; Ga has 5 or 6 O at 1.92–2.12 Å; B has 3 O at 1.35–1.40 Å.
Volume 9.58 Å³/atom. Energy +28.5 meV/atom.

S25, with 40 atoms in the cell that was calculated:
P1; a 4.662, b 8.071, c 11.038, α 70.4, β 89.0, γ 87.8
Y 0.364 0.776 0.237
Y 0.354 0.309 0.738
Y 0.407 0.981 0.518
Ga 0.879 0.465 0.453
Ga 0.401 0.501 0.014
Ga 0.881 0.000 0.973
Ga 0.917 0.232 0.241
Ga 0.912 0.746 0.785
B 0.893 0.120 0.631
B 0.883 0.622 0.112
B 0.905 0.854 0.377
B 0.914 0.379 0.902
B 0.772 0.604 0.638
B 0.435 0.133 0.121
B 0.383 0.359 0.357
B 0.390 0.879 0.879
O 0.057 0.268 0.590
O 0.020 0.776 0.096
O 0.603 0.133 0.635
O 0.589 0.622 0.115
O 0.040 0.960 0.656
O 0.588 0.001 0.093
O 0.185 0.837 0.410
O 0.206 0.369 0.922
O 0.749 0.009 0.358
O 0.237 0.027 0.879
O 0.779 0.714 0.355
O 0.791 0.246 0.870
O 0.625 0.744 0.656
O 0.576 0.276 0.127
O 0.044 0.573 0.685
O 0.155 0.095 0.156
O 0.637 0.496 0.585
O 0.051 0.470 0.130
O 0.682 0.350 0.358
O 0.686 0.881 0.875
O 0.243 0.505 0.369
O 0.749 0.525 0.902
O 0.235 0.218 0.356
O 0.256 0.727 0.884
Y has 6 or 7 O at 2.22–2.58 Å; Ga has 5 or 6 O at 1.88–2.12 Å; B has 3 O at 1.35–1.39 Å.
Volume 9.78 Å³/atom. Energy +28.7 meV/atom.

S26, with 40 atoms in the cell that was calculated:
P1; a 4.672, b 8.089, c 10.824, α 71.8, β 89.8, γ 88.5
Y 0.488 0.764 0.249
Y 0.000 0.774 0.747
Y 0.461 0.051 0.483
Ga 0.096 0.535 0.500
Ga 0.934 0.024 0.978
Ga 0.451 0.518 0.000
Ga 0.929 0.267 0.201
Ga 0.404 0.284 0.747
B 0.589 0.648 0.622
B 0.944 0.633 0.115
B 0.005 0.928 0.361
B 0.451 0.899 0.884
B 0.896 0.172 0.618
B 0.430 0.146 0.085
B 0.607 0.427 0.373
B 0.913 0.397 0.866
O 0.478 0.794 0.647
O 0.059 0.784 0.122
O 0.428 0.514 0.615
O 0.653 0.615 0.116
O 0.879 0.637 0.611
O 0.586 0.003 0.084
O 0.780 0.556 0.384
O 0.743 0.904 0.876
O 0.717 0.924 0.357
O 0.763 0.537 0.882
O 0.186 0.786 0.404
O 0.311 0.745 0.905
O 0.067 0.301 0.626
O 0.573 0.285 0.103
O 0.604 0.177 0.632
O 0.134 0.152 0.076
O 0.005 0.030 0.586
O 0.105 0.484 0.115
O 0.712 0.280 0.349
O 0.207 0.413 0.854
O 0.320 0.458 0.376
O 0.274 0.046 0.859
O 0.145 0.086 0.318
O 0.768 0.254 0.859
Y has 6 or 7 O at 2.18–2.56 Å (uncounted ones from 2.65); Ga has 5 or 6 O at 1.89–2.15 Å; B has 3 O at 1.35–1.41 Å.
Volume 9.71 Å³/atom. Energy +28.8 meV/atom.

S39, with 40 atoms in the cell that was calculated:
P1; a 4.679, b 8.234, c 10.577, α 74.7, β 89.8, γ 89.8
Y 0.001 0.739 0.758
Y 0.494 0.010 0.479
Y 0.478 0.248 0.762
Ga 0.984 0.493 0.500
Ga 0.496 0.499 0.022
Ga 0.012 0.269 0.245
Ga 0.984 0.991 0.996
Ga 0.009 0.895 0.267
B 0.490 0.619 0.618
B 0.533 0.130 0.134
B 0.518 0.394 0.364
B 0.491 0.861 0.906
B 0.521 0.693 0.361
B 0.989 0.134 0.618
B 0.978 0.629 0.128
B 0.994 0.366 0.904
O 0.606 0.765 0.631
O 0.665 0.281 0.129
O 0.196 0.609 0.610
O 0.240 0.114 0.148
O 0.655 0.482 0.617
O 0.149 0.486 0.135
O 0.809 0.382 0.374
O 0.781 0.880 0.888
O 0.374 0.540 0.377
O 0.818 0.501 0.893
O 0.355 0.264 0.354
O 0.359 0.715 0.903
O 0.132 0.284 0.605
O 0.105 0.784 0.131
O 0.699 0.128 0.623
O 0.694 0.619 0.120
O 0.145 0.990 0.632
O 0.705 0.994 0.129
O 0.366 0.833 0.356
O 0.286 0.383 0.906
O 0.908 0.052 0.359
O 0.337 0.004 0.906
O 0.811 0.698 0.377
O 0.887 0.216 0.887
Y has 6 O at 2.23–2.30 Å; Ga has 5 or 6 O at 1.87–2.21 Å; B has 3 O at 1.33–1.41 Å.
Volume 9.83 Å³/atom. Energy +32.5 meV/atom.
By those neighbours, the Y polyhedra share corners with one another and form chains; the Ga polyhedra share corners and edges with one another and form sheets; the B polyhedra share corners with one another and form isolated groups. All the bonds between cations and anions together form a three-dimensional network.

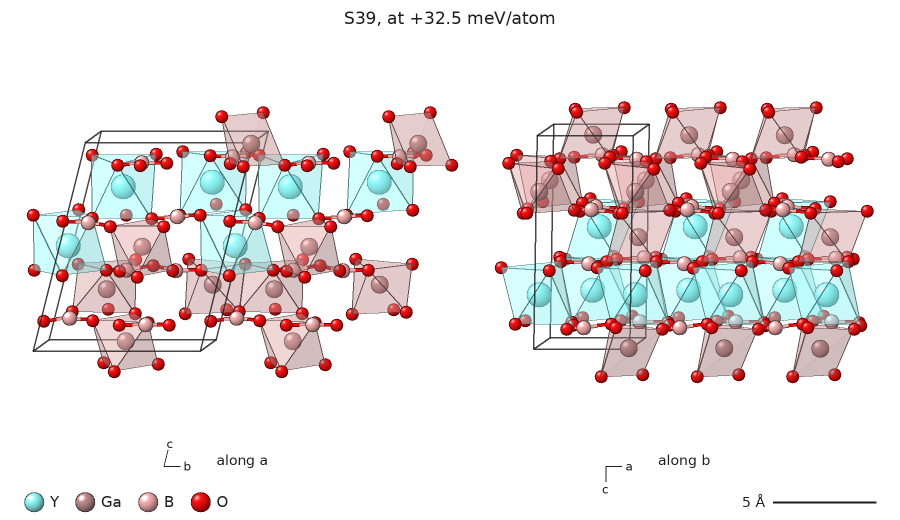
S39, at +32.5 meV/atom, seen along a (left) and along b (right), with its conventional cell outlined. Polyhedra are drawn round Y and Ga.

S44, with 40 atoms in the cell that was calculated:
P1; a 4.716, b 8.168, c 11.358, α 111.0, β 101.9, γ 90.1
Y 0.769 0.509 0.001
Y 0.258 0.999 0.004
Y 0.505 0.912 0.487
Ga 0.135 0.541 0.748
Ga 0.895 0.968 0.253
Ga 0.001 0.415 0.483
Ga 0.645 0.054 0.767
Ga 0.384 0.458 0.252
B 0.575 0.324 0.629
B 0.828 0.244 0.145
B 0.193 0.268 0.863
B 0.441 0.196 0.365
B 0.079 0.819 0.641
B 0.343 0.740 0.143
B 0.692 0.761 0.855
B 0.947 0.675 0.358
O 0.674 0.173 0.643
O 0.952 0.091 0.141
O 0.279 0.346 0.615
O 0.535 0.252 0.143
O 0.765 0.445 0.619
O 0.515 0.874 0.139
O 0.487 0.258 0.873
O 0.740 0.190 0.373
O 0.031 0.138 0.875
O 0.787 0.543 0.372
O 0.072 0.420 0.862
O 0.301 0.345 0.371
O 0.168 0.651 0.620
O 0.457 0.584 0.139
O 0.797 0.852 0.645
O 0.052 0.759 0.135
O 0.268 0.950 0.645
O 0.988 0.379 0.139
O 0.985 0.750 0.861
O 0.234 0.665 0.356
O 0.528 0.623 0.856
O 0.286 0.049 0.358
O 0.577 0.920 0.872
O 0.832 0.832 0.362
Y has 6 O at 2.23–2.30 Å; Ga has 6 O at 1.92–2.08 Å; B has 3 O at 1.36–1.40 Å.
Volume 9.96 Å³/atom. Energy +34.4 meV/atom.
By those neighbours, no two Y share an anion; the Ga polyhedra share corners and faces with one another and form isolated groups and chains; no two B share an anion. All the bonds between cations and anions together form a three-dimensional network.

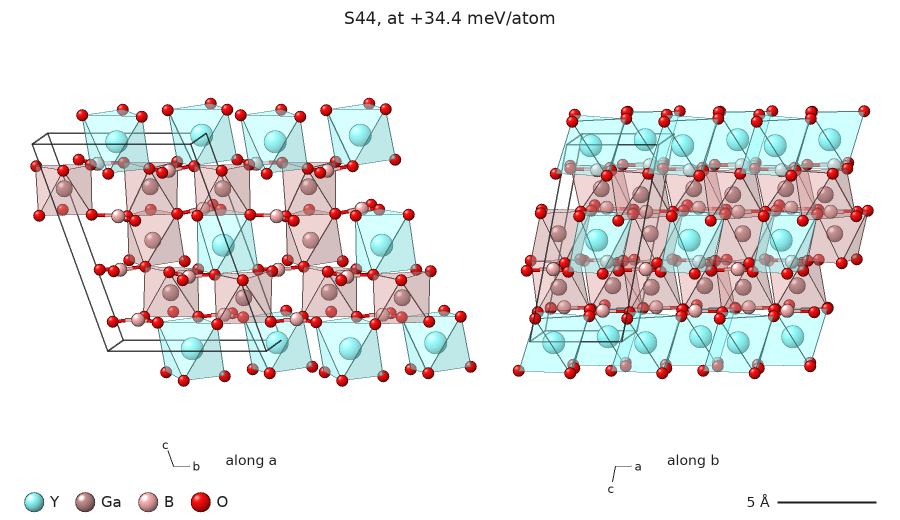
S44, at +34.4 meV/atom, seen along a (left) and along b (right), with its conventional cell outlined. Polyhedra are drawn round Y and Ga.

S56, with 40 atoms in the cell that was calculated:
P1; a 4.693, b 8.196, c 10.615, α 74.1, β 89.4, γ 89.7
Y 0.476 0.990 0.000
Y 0.010 0.250 0.736
Y 0.003 0.495 0.015
Ga 0.512 0.757 0.738
Ga 0.532 0.516 0.519
Ga 0.488 0.228 0.259
Ga 0.008 0.996 0.490
Ga 0.491 0.590 0.246
B 0.987 0.798 0.153
B 0.025 0.640 0.614
B 0.975 0.105 0.153
B 0.005 0.871 0.858
B 0.964 0.365 0.371
B 0.497 0.126 0.604
B 0.512 0.390 0.868
B 0.522 0.866 0.385
O 0.167 0.497 0.603
O 0.113 0.952 0.151
O 0.729 0.625 0.631
O 0.689 0.114 0.144
O 0.171 0.782 0.617
O 0.704 0.783 0.147
O 0.297 0.875 0.844
O 0.254 0.385 0.347
O 0.841 0.735 0.858
O 0.396 0.711 0.381
O 0.890 0.010 0.889
O 0.796 0.501 0.382
O 0.666 0.983 0.627
O 0.614 0.444 0.148
O 0.207 0.124 0.590
O 0.170 0.679 0.131
O 0.611 0.279 0.615
O 0.149 0.239 0.144
O 0.801 0.376 0.876
O 0.804 0.869 0.403
O 0.361 0.244 0.876
O 0.834 0.212 0.380
O 0.369 0.540 0.855
O 0.351 0.011 0.374
Y has 6 O at 2.20–2.36 Å; Ga has 5 or 6 O at 1.85–2.14 Å; B has 3 O at 1.34–1.42 Å.
Volume 9.81 Å³/atom. Energy +36.3 meV/atom.
By those neighbours, the Y polyhedra share corners with one another and form chains; the Ga polyhedra share corners and edges with one another and form sheets; the B polyhedra share corners with one another and form isolated groups. All the bonds between cations and anions together form a three-dimensional network.

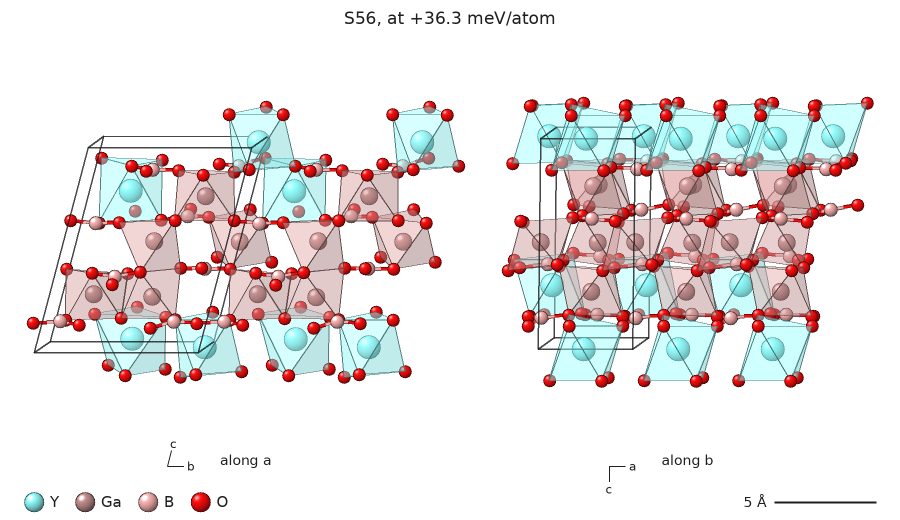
S56, at +36.3 meV/atom, seen along a (left) and along b (right), with its conventional cell outlined. Polyhedra are drawn round Y and Ga.

The lowest state's formation energy from the elements is -2.822 eV per atom. It lies at +31.0 meV/atom against the lowest mixture of the competing phases that were tried. At 0 K in this potential, Y3Ga5B8O24 is unstable against decomposition into GaBO3 and YBO3. In this potential, at 100, 200, 300, 450 and 600 K Y3Ga5B8O24 is unstable, and would split into GaBO3 and YBO3; at 750 and 900 K it is unstable, and would split into YBO3 and YGa3B4O12.
